# Polymorphs under pressure: Ag4B2OF8, polymorph S38

DFT here is VASP in r²SCAN+rVV10.

The nominal charges in Ag4B2OF8 are Ag +1, B +3, O -2 and F -1.

## The polymorphs of Ag4B2OF8 under pressure

Pressure favours the denser polymorph, since its free energy rises at a rate equal to its volume. All are counted from S38, which has the lowest free energy at 300 K among those calculated in DFT, though it need not have the lowest static energy. To first order, one that lies ΔF above it and differs in volume by ΔV overtakes it at P = −ΔF/ΔV, where one GPa times one Å³ is 6.2415 meV. The static energy ΔE gives a second estimate, without vibrations or the orderings' entropy.

No new runs are needed for this. A static energy is that of the polymorph's lowest state, as it was relaxed for the ranking in r²SCAN+rVV10, with no spin–orbit coupling, and a volume is the mean over its states by their shares at 300 K. The free energies are those of the polymorphs' ranking, which adds the learned potential's harmonic vibrations and the orderings' entropy to DFT's energies. A relaxation settles a volume only roughly, so a ΔV within a chosen 0.5%, here 0.061 Å³/atom, is taken to leave the crossing unresolved.

| polymorph | volume (Å³/atom) | ΔV (Å³/atom) | ΔF at 300 K (meV/atom) | static ΔE (meV/atom) | crossing at 300 K (GPa) | static crossing (GPa) |
| --- | --- | --- | --- | --- | --- | --- |
| S38 | 12.241 | 0.000 | 0.00 | 0.00 | — | — |
| S1 | 12.485 | +0.244 | +0.20 | -3.94 | none | already lower |
| S3 | 12.611 | +0.370 | +2.77 | -1.20 | none | already lower |
| S2 | 12.578 | +0.337 | +3.56 | -1.93 | none | already lower |
| S5 | 12.625 | +0.384 | +3.96 | +0.44 | none | none |
| S4 | 12.622 | +0.381 | +4.21 | +0.52 | none | none |
| S7 | 12.755 | +0.514 | +4.67 | +1.39 | none | none |
| S6 | 12.637 | +0.396 | +4.87 | +0.97 | none | none |
| S8 | 12.602 | +0.361 | +5.65 | +2.10 | none | none |
| S15 | 12.823 | +0.582 | +7.79 | +5.90 | none | none |
| S476 | 12.223 | -0.018 | +8.63 | +10.07 | unresolved | unresolved |
| S77 | 12.773 | +0.532 | +9.24 | +6.66 | none | none |
| S102 | 12.824 | +0.583 | +11.25 | +9.50 | none | none |
| S189 | 12.859 | +0.618 | +14.55 | +17.90 | none | none |

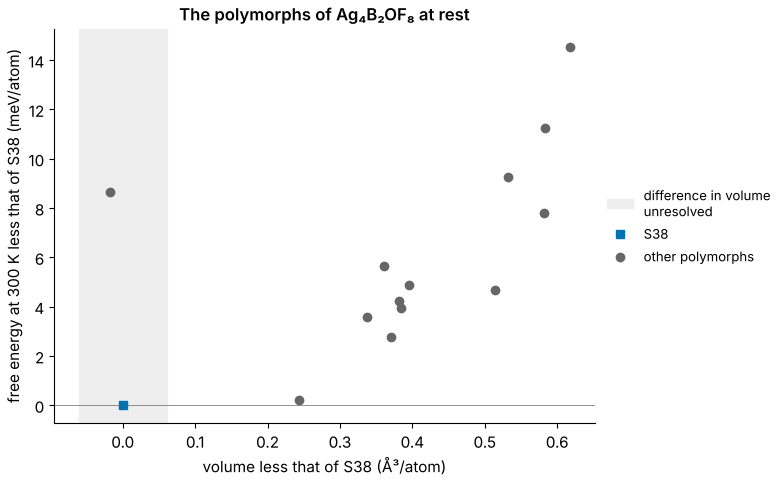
Each polymorph's free energy at 300 K against its static volume, both counted from those of S38. Pressure favours the points to the left.

First order neglects that two polymorphs may compress differently, so it holds only at a pressure that is small beside the bulk modulus. That of S38, as Reuss's bound from its elastic tensor, is 56.3 GPa, and the order is followed to a fifth of it, 11.3 GPa. No polymorph that is more than 0.5% denser overtakes S38 at 300 K up to 11.3 GPa.

### How far to trust it

The thermal terms are the learned potential's and harmonic, which is poor for a polymorph with soft modes, and nothing here measures their error. The volumes are static ones at rest, so thermal expansion is left out. Only polymorphs that were calculated in DFT are compared, so a denser one that is high at rest would be missed, and so would decomposition into other compounds.
